# Thermal expansion and heat capacity: MgAlAt5, polymorph S5

The nominal charges in MgAlAt5 are Mg +2, Al +3 and At -1.

The potential here is PET-MAD (pet-mad-s v1.6.0), an open one that learned r²SCAN and covers these elements. It has no spin–orbit coupling, and no bar covers that. At is given a mass of 209.99, and the heat and damage of radioactive decay are left out.

A harmonic crystal doesn't expand. A real one does because its frequencies change with strain, so that straining it can lower the phonons' free energy at the cost of some elastic energy. Two routes are taken. The first expands to first order about the static structure, which gives every direction. The second finds the least of the free energy over several volumes, which also gives the bulk modulus against temperature, but it keeps the static shape of the cell at each volume. Neither includes the change of frequency that the phonons' own amplitudes bring.

## Polymorph S5

The structure (P1, 28 atoms) was taken from DFT and relaxed again in PET-MAD, since phonons need a structure at rest in the forces that are used. Its volume went from 41.187 to 42.551 Å³ per atom, a change of 3.3%, and the furthest that an atom moved within the cell was 0.103 Å. The conventional cell is then a = 7.489, b = 8.738 and c = 18.385 Å, with α = 83.1°, β = 86.0° and γ = 89.9°.

The force constants come from moving each of the 28 atoms of the primitive cell by ±0.02 Å along three axes, in a supercell of 168 atoms whose shortest repeat is 19.0 Å. On a mesh of 12×10×4 wave vectors, which avoids Γ, the frequencies reach 11.27 THz and average 2.80 THz. The lowest is 0.09 THz, so none is imaginary.

The mesh's modes are spread as follows, per atom of the crystal. Each mode is divided among the elements by their shares of its kinetic energy.

| Frequency (THz) | All | Mg | Al | At |
| --- | --- | --- | --- | --- |
| 0.00 to 0.38 | 0.0318 | 0.0005 | 0.0009 | 0.0304 |
| 0.38 to 0.75 | 0.3125 | 0.0036 | 0.0067 | 0.3022 |
| 0.75 to 1.13 | 0.5042 | 0.0065 | 0.0065 | 0.4911 |
| 1.13 to 1.50 | 0.7098 | 0.0091 | 0.0118 | 0.6889 |
| 1.50 to 1.88 | 0.2988 | 0.0046 | 0.0072 | 0.2870 |
| 1.88 to 2.25 | 0.1429 | 0.0001 | 0.0000 | 0.1427 |
| 2.63 to 3.01 | 0.1207 | 0.0000 | 0.0018 | 0.1189 |
| 3.01 to 3.38 | 0.0222 | 0.0000 | 0.0002 | 0.0219 |
| 3.38 to 3.76 | 0.1315 | 0.1221 | 0.0000 | 0.0095 |
| 3.76 to 4.13 | 0.0595 | 0.0556 | 0.0000 | 0.0039 |
| 4.13 to 4.51 | 0.0506 | 0.0477 | 0.0000 | 0.0029 |
| 4.51 to 4.88 | 0.0357 | 0.0337 | 0.0001 | 0.0019 |
| 4.88 to 5.26 | 0.0356 | 0.0339 | 0.0001 | 0.0015 |
| 5.26 to 5.64 | 0.0927 | 0.0653 | 0.0218 | 0.0056 |
| 5.64 to 6.01 | 0.0613 | 0.0395 | 0.0181 | 0.0037 |
| 6.01 to 6.39 | 0.0283 | 0.0060 | 0.0199 | 0.0024 |
| 6.39 to 6.76 | 0.0260 | 0.0002 | 0.0237 | 0.0022 |
| 6.76 to 7.14 | 0.0403 | 0.0001 | 0.0375 | 0.0028 |
| 7.14 to 7.52 | 0.0098 | 0.0000 | 0.0092 | 0.0006 |
| 7.89 to 8.27 | 0.0518 | 0.0000 | 0.0470 | 0.0047 |
| 8.27 to 8.64 | 0.0911 | 0.0001 | 0.0833 | 0.0077 |
| 10.52 to 10.90 | 0.0601 | 0.0000 | 0.0557 | 0.0044 |
| 10.90 to 11.27 | 0.0827 | 0.0000 | 0.0768 | 0.0059 |

### Heat capacity and entropy

With x = hν/kT, a mode adds k·x²eˣ/(eˣ − 1)² to the heat capacity, k[x/(eˣ − 1) − ln(1 − e⁻ˣ)] to the entropy, and hν/2 + kT ln(1 − e⁻ˣ) to the free energy. These are averaged over the mesh, and given per atom. The mean square frequency is 15.46 THz², which corresponds to a Debye temperature of (h/k)·√(5⟨ν²⟩/3) = 244 K.

| T (K) | Free energy (meV) | Energy (meV) | Entropy (k) | Cv (k) | Cv (J/(g K)) |
| --- | --- | --- | --- | --- | --- |
| 0 | 17.37 | 17.37 | 0.0000 | 0.0000 | 0.0000 |
| 30 | 16.23 | 19.25 | 1.1680 | 1.5256 | 0.0806 |
| 40 | 15.01 | 20.69 | 1.6468 | 1.7970 | 0.0950 |
| 50 | 13.41 | 22.33 | 2.0693 | 1.9871 | 0.1050 |
| 75 | 7.97 | 26.97 | 2.9392 | 2.2969 | 0.1214 |
| 100 | 0.87 | 32.14 | 3.6282 | 2.4886 | 0.1315 |
| 125 | −7.57 | 37.65 | 4.1982 | 2.6166 | 0.1383 |
| 150 | −17.15 | 43.39 | 4.6836 | 2.7051 | 0.1430 |
| 200 | −39.12 | 55.30 | 5.4782 | 2.8134 | 0.1487 |
| 250 | −64.13 | 67.56 | 6.1130 | 2.8729 | 0.1518 |
| 300 | −91.64 | 80.02 | 6.6402 | 2.9084 | 0.1537 |
| 350 | −121.25 | 92.61 | 7.0904 | 2.9310 | 0.1549 |
| 400 | −152.66 | 105.27 | 7.4828 | 2.9463 | 0.1557 |
| 450 | −185.66 | 117.99 | 7.8305 | 2.9570 | 0.1563 |
| 500 | −220.09 | 130.75 | 8.1425 | 2.9648 | 0.1567 |
| 600 | −292.65 | 156.34 | 8.6840 | 2.9751 | 0.1572 |
| 700 | −369.52 | 182.01 | 9.1431 | 2.9814 | 0.1576 |
| 800 | −450.06 | 207.72 | 9.5415 | 2.9855 | 0.1578 |
| 900 | −533.83 | 233.46 | 9.8933 | 2.9884 | 0.1579 |
| 1000 | −620.46 | 259.22 | 10.2083 | 2.9904 | 0.1580 |

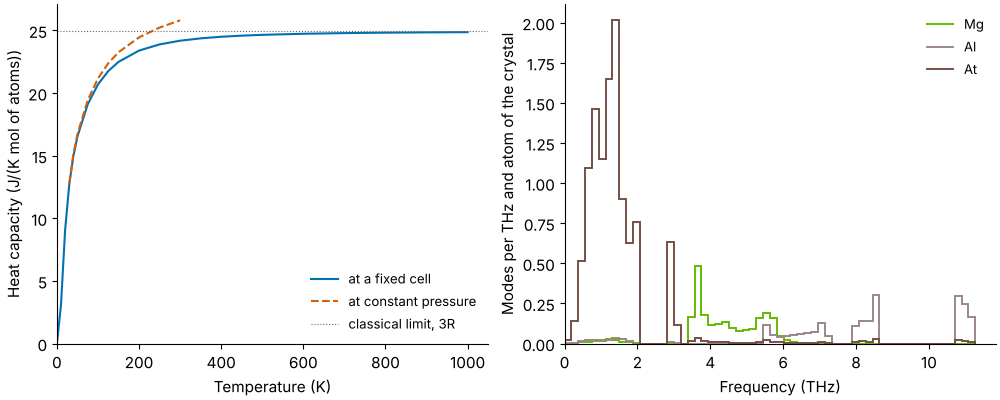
The lattice's heat capacity in S5 (left), and the density of the phonons from which it comes, divided among the elements by their shares of each mode's kinetic energy (right). The curve at constant pressure ends before the strain from warming passes 1.7% in the mean or 3% in one direction.

### Stiffness

The cell was strained by ±0.6% in each of the six Voigt directions, with shears as engineering strains, and its atoms were relaxed each time. x, y and z are the Cartesian axes in which the conventional cell's unit vectors are a = (1.000, 0.000, 0.001), b = (0.001, 1.000, 0.000), c = (0.068, 0.120, 0.990). Stresses are in GPa, and positive in tension.

| Strain | xx | yy | zz | yz | xz | xy | Energy (meV/atom) | Largest shift (Å) |
| --- | --- | --- | --- | --- | --- | --- | --- | --- |
| +xx | 0.133 | 0.029 | 0.010 | 0.000 | −0.001 | 0.000 | 0.107 | 0.019 |
| −xx | −0.141 | −0.031 | −0.011 | 0.000 | 0.001 | 0.001 | 0.111 | 0.019 |
| +yy | 0.030 | 0.107 | 0.012 | 0.000 | 0.002 | 0.000 | 0.087 | 0.017 |
| −yy | −0.031 | −0.116 | −0.013 | 0.000 | −0.001 | 0.000 | 0.091 | 0.017 |
| +zz | 0.010 | 0.012 | 0.059 | −0.001 | 0.001 | 0.000 | 0.049 | 0.014 |
| −zz | −0.011 | −0.013 | −0.073 | 0.001 | 0.000 | 0.000 | 0.056 | 0.012 |
| +yz | 0.000 | 0.000 | −0.002 | 0.021 | 0.001 | 0.000 | 0.017 | 0.012 |
| −yz | 0.000 | 0.000 | 0.000 | −0.021 | 0.000 | 0.000 | 0.017 | 0.011 |
| +xz | −0.001 | 0.002 | 0.000 | 0.000 | 0.019 | 0.000 | 0.016 | 0.011 |
| −xz | 0.001 | −0.002 | −0.001 | 0.000 | −0.019 | 0.000 | 0.015 | 0.010 |
| +xy | −0.002 | −0.001 | 0.000 | 0.000 | 0.000 | 0.052 | 0.041 | 0.009 |
| −xy | −0.001 | 0.000 | 0.000 | 0.000 | 0.000 | −0.051 | 0.041 | 0.009 |

Each column of the stiffness is the difference between two such stresses over 0.012. So C₁₁ = (0.133 − (−0.141))/0.012 = 22.8 GPa. Making the matrix symmetric and giving it the relaxed structure's symmetry changes no entry by more than 0.1 GPa.

| C (GPa) | xx | yy | zz | yz | xz | xy |
| --- | --- | --- | --- | --- | --- | --- |
| xx | 22.8 | 5.1 | 1.7 | 0.0 | −0.2 | −0.1 |
| yy | 5.1 | 18.5 | 2.1 | 0.0 | 0.3 | −0.1 |
| zz | 1.7 | 2.1 | 11.0 | −0.1 | 0.1 | 0.0 |
| yz | 0.0 | 0.0 | −0.1 | 3.5 | 0.1 | 0.1 |
| xz | −0.2 | 0.3 | 0.1 | 0.1 | 3.2 | 0.0 |
| xy | −0.1 | −0.1 | 0.0 | 0.1 | 0.0 | 8.6 |

Its least eigenvalue is 3.2 GPa, so it resists every strain. Its inverse is the compliance S, and one over the sum of S's upper left nine entries is the static bulk modulus under even pressure, 6.9 GPa.

### Grüneisen parameters

The force constants were calculated again in each of the twelve strained cells. A mode with eigenvector e and angular frequency ω then has γᵢ = −⟨e|∂D/∂εᵢ|e⟩/(2ω²) = −∂ln ω/∂εᵢ, where D is the dynamical matrix, and its volume parameter is the mean of γ along x, y and z. The optical modes at Γ are these. Modes within 0.005 THz share their mean. No separate long-range electric term is added to the phonons, so the splitting of longitudinal from transverse optical modes is missing at Γ and rough near it.

| Mode | THz | Mostly | γ xx | γ yy | γ zz | γ volume |
| --- | --- | --- | --- | --- | --- | --- |
| 4 | 0.29 | At 95% | 1.11 | 2.57 | 9.75 | 4.48 |
| 5 | 0.31 | At 95% | 1.92 | 1.20 | 9.49 | 4.20 |
| 6 | 0.46 | At 96% | −0.02 | 2.01 | 4.31 | 2.10 |
| 7 | 0.50 | At 97% | 1.37 | −0.44 | 4.44 | 1.79 |
| 8 | 0.53 | At 95% | 1.31 | 2.81 | 19.04 | 7.72 |
| 9 | 0.65 | At 100% | 0.73 | 0.63 | 3.36 | 1.57 |
| 10 | 0.65 | At 99% | 0.73 | 0.63 | 3.36 | 1.57 |
| 11 | 0.71 | At 98% | 3.91 | 1.16 | 5.00 | 3.36 |
| 12 | 0.76 | At 99% | 3.99 | 1.32 | 2.80 | 2.70 |
| 13 | 0.79 | At 97% | 0.25 | 0.91 | 5.37 | 2.17 |
| 14 | 0.80 | At 96% | 2.96 | 0.80 | 2.44 | 2.07 |
| 15 | 0.80 | At 98% | 1.62 | 0.85 | 3.38 | 1.95 |
| 16 | 0.91 | At 98% | 1.80 | 0.70 | 3.73 | 2.08 |
| 17 | 0.94 | At 99% | 4.50 | 1.00 | 0.08 | 1.86 |
| 18 | 0.99 | At 97% | 1.33 | 2.24 | 0.60 | 1.39 |
| 19 | 1.03 | At 99% | 3.18 | 2.62 | 0.60 | 2.13 |
| 20 | 1.06 | At 97% | 0.60 | 1.70 | 1.81 | 1.37 |
| 21 | 1.06 | At 96% | 0.60 | 1.70 | 1.81 | 1.37 |
| 22 | 1.07 | At 95% | 0.54 | 1.69 | 1.74 | 1.32 |
| 23 | 1.12 | At 97% | 0.76 | 1.53 | 1.53 | 1.27 |
| 24 | 1.13 | At 97% | 1.25 | 1.05 | 1.20 | 1.17 |
| 25 | 1.14 | At 98% | 1.25 | 1.05 | 1.20 | 1.17 |
| 26 | 1.14 | At 99% | 1.25 | 1.05 | 1.20 | 1.17 |
| 27 | 1.15 | At 100% | 1.08 | 0.06 | 1.18 | 0.77 |
| 28 | 1.21 | At 98% | 1.99 | 1.46 | 0.97 | 1.47 |
| 29 | 1.21 | At 96% | 1.39 | 0.96 | 1.27 | 1.21 |
| 30 | 1.25 | At 95% | 1.14 | −0.54 | 0.54 | 0.38 |
| 31 | 1.29 | At 99% | 1.43 | 0.99 | 0.08 | 0.83 |
| 32 | 1.31 | At 96% | 0.16 | 1.15 | 1.30 | 0.87 |
| 33 | 1.32 | At 97% | 0.71 | 2.24 | 0.37 | 1.11 |
| 34 | 1.36 | At 96% | 0.63 | 0.81 | 1.14 | 0.86 |
| 35 | 1.37 | At 97% | 1.07 | 1.19 | 1.03 | 1.09 |
| 36 | 1.39 | At 98% | 1.63 | 1.36 | 0.75 | 1.25 |
| 37 | 1.39 | At 99% | 1.63 | 1.36 | 0.75 | 1.25 |
| 38 | 1.41 | At 98% | 0.46 | 2.49 | 0.61 | 1.19 |
| 39 | 1.42 | At 97% | 1.08 | 1.14 | 0.84 | 1.02 |
| 40 | 1.42 | At 97% | 1.08 | 1.14 | 0.84 | 1.02 |
| 41 | 1.49 | At 99% | 1.61 | 0.43 | 1.99 | 1.34 |
| 42 | 1.50 | At 98% | 2.05 | 1.30 | 0.32 | 1.22 |
| 43 | 1.51 | At 97% | 1.21 | 1.40 | 0.44 | 1.02 |
| 44 | 1.55 | At 93% | 0.42 | 0.39 | 0.13 | 0.31 |
| 45 | 1.57 | At 94% | 0.24 | 1.13 | 0.30 | 0.56 |
| 46 | 1.60 | At 93% | −0.12 | 1.12 | 0.68 | 0.56 |
| 47 | 1.60 | At 93% | −0.12 | 1.12 | 0.68 | 0.56 |
| 48 | 1.62 | At 99% | 2.02 | −0.02 | 0.45 | 0.81 |
| 49 | 1.62 | At 99% | 2.02 | −0.02 | 0.45 | 0.81 |
| 50 | 1.71 | At 93% | 0.49 | 0.31 | 0.74 | 0.52 |
| 51 | 1.76 | At 95% | 1.05 | 0.31 | 0.10 | 0.49 |
| 52 | 1.78 | At 95% | 0.90 | 0.27 | 0.12 | 0.43 |
| 53 | 1.93 | At 100% | 0.09 | 1.65 | 0.50 | 0.75 |
| 54 | 1.94 | At 100% | 0.09 | 1.65 | 0.50 | 0.75 |
| 55 | 2.03 | At 100% | 0.45 | 0.52 | 1.27 | 0.75 |
| 56 | 2.06 | At 100% | 1.60 | 0.69 | 0.28 | 0.86 |
| 57 | 2.88 | At 98% | 0.65 | 0.46 | 0.32 | 0.48 |
| 58 | 2.90 | At 98% | 0.57 | 0.43 | 0.29 | 0.43 |
| 59 | 3.01 | At 99% | 0.61 | 0.25 | 0.25 | 0.37 |
| 60 | 3.02 | At 99% | 0.57 | 0.23 | 0.21 | 0.34 |
| 61 | 3.44 | Mg 92% | 0.15 | 4.99 | 0.10 | 1.75 |
| 62 | 3.56 | Mg 91% | 0.09 | 5.08 | 0.60 | 1.93 |
| 63 | 3.63 | Mg 94% | 0.74 | 3.07 | 0.55 | 1.45 |
| 64 | 3.73 | Mg 91% | 3.61 | 1.06 | 0.52 | 1.73 |
| 65 | 3.79 | Mg 94% | 2.67 | 0.32 | 0.61 | 1.20 |
| 66 | 3.81 | Mg 93% | 0.96 | 2.69 | 0.89 | 1.51 |
| 67 | 4.51 | Mg 95% | 4.41 | −1.54 | 0.42 | 1.09 |
| 68 | 4.51 | Mg 95% | 4.41 | −1.54 | 0.42 | 1.09 |
| 69 | 5.06 | Mg 96% | 0.06 | 2.18 | 0.31 | 0.85 |
| 70 | 5.07 | Mg 96% | 0.01 | 2.18 | 0.38 | 0.86 |
| 71 | 5.47 | Al 88% | 1.11 | 0.73 | 0.33 | 0.72 |
| 72 | 5.49 | Al 89% | 1.11 | 0.72 | 0.33 | 0.72 |
| 73 | 5.85 | Mg 97% | 0.51 | 1.17 | 0.29 | 0.66 |
| 74 | 6.32 | Mg 94% | 1.33 | 1.11 | −0.05 | 0.80 |
| 75 | 7.16 | Al 94% | 0.64 | 0.53 | 0.23 | 0.46 |
| 76 | 7.23 | Al 94% | 0.63 | 0.54 | 0.25 | 0.47 |
| 77 | 7.91 | Al 90% | 0.61 | 0.13 | 0.35 | 0.36 |
| 78 | 7.93 | Al 90% | 0.58 | 0.13 | 0.34 | 0.35 |
| 79 | 8.48 | Al 91% | 0.65 | 0.08 | 0.36 | 0.36 |
| 80 | 8.60 | Al 92% | 0.64 | 0.09 | 0.37 | 0.37 |
| 81 | 10.77 | Al 93% | 0.09 | 0.09 | 0.22 | 0.14 |
| 82 | 10.80 | Al 93% | 0.08 | 0.19 | 0.28 | 0.18 |
| 83 | 11.16 | Al 93% | 0.24 | 0.15 | 0.26 | 0.22 |
| 84 | 11.28 | Al 93% | 0.22 | 0.19 | 0.13 | 0.18 |

Over the whole mesh, with the branches numbered by frequency at each wave vector:

| Branch | Range (THz) | Mean γ | Its standard deviation | Heat capacity at 300 K (k) | Mostly |
| --- | --- | --- | --- | --- | --- |
| 1 | 0.09 to 0.55 | 3.55 | 0.87 | 0.983 | At 96% |
| 2 | 0.10 to 0.57 | 3.15 | 0.64 | 0.995 | At 96% |
| 3 | 0.15 to 0.61 | 3.71 | 0.92 | 0.999 | At 96% |
| 4 | 0.26 to 0.63 | 3.32 | 0.75 | 0.999 | At 96% |
| 5 | 0.28 to 0.67 | 3.22 | 0.68 | 0.999 | At 96% |
| 6 | 0.42 to 0.69 | 3.10 | 0.74 | 0.999 | At 97% |
| 7 | 0.48 to 0.73 | 2.93 | 0.43 | 0.999 | At 97% |
| 8 | 0.52 to 0.75 | 2.97 | 0.54 | 0.999 | At 97% |
| 9 | 0.64 to 0.79 | 2.39 | 0.40 | 0.999 | At 97% |
| 10 | 0.66 to 0.85 | 2.14 | 0.40 | 0.999 | At 98% |
| 11 | 0.70 to 0.86 | 2.11 | 0.40 | 0.999 | At 98% |
| 12 | 0.74 to 0.87 | 2.03 | 0.35 | 0.999 | At 98% |
| 13 | 0.77 to 0.90 | 2.04 | 0.26 | 0.999 | At 98% |
| 14 | 0.79 to 0.91 | 1.99 | 0.23 | 0.998 | At 98% |
| 15 | 0.81 to 0.92 | 2.05 | 0.26 | 0.998 | At 98% |
| 16 | 0.84 to 0.94 | 2.08 | 0.28 | 0.998 | At 98% |
| 17 | 0.86 to 0.94 | 1.93 | 0.25 | 0.998 | At 98% |
| 18 | 0.87 to 0.99 | 1.94 | 0.27 | 0.998 | At 98% |
| 19 | 0.93 to 1.02 | 1.73 | 0.21 | 0.998 | At 98% |
| 20 | 0.95 to 1.05 | 1.61 | 0.15 | 0.998 | At 97% |
| 21 | 0.98 to 1.07 | 1.55 | 0.17 | 0.998 | At 97% |
| 22 | 1.01 to 1.12 | 1.41 | 0.21 | 0.998 | At 97% |
| 23 | 1.04 to 1.13 | 1.29 | 0.20 | 0.997 | At 96% |
| 24 | 1.08 to 1.15 | 1.24 | 0.20 | 0.997 | At 97% |
| 25 | 1.11 to 1.20 | 1.15 | 0.16 | 0.997 | At 97% |
| 26 | 1.12 to 1.22 | 1.12 | 0.18 | 0.997 | At 97% |
| 27 | 1.16 to 1.24 | 1.11 | 0.23 | 0.997 | At 97% |
| 28 | 1.17 to 1.26 | 1.13 | 0.22 | 0.997 | At 97% |
| 29 | 1.19 to 1.27 | 1.08 | 0.26 | 0.997 | At 97% |
| 30 | 1.21 to 1.29 | 1.02 | 0.28 | 0.997 | At 97% |
| 31 | 1.23 to 1.30 | 0.89 | 0.25 | 0.997 | At 97% |
| 32 | 1.24 to 1.34 | 0.94 | 0.24 | 0.996 | At 97% |
| 33 | 1.25 to 1.35 | 1.01 | 0.21 | 0.996 | At 97% |
| 34 | 1.26 to 1.36 | 0.97 | 0.19 | 0.996 | At 97% |
| 35 | 1.27 to 1.37 | 0.90 | 0.18 | 0.996 | At 97% |
| 36 | 1.29 to 1.39 | 0.91 | 0.17 | 0.996 | At 97% |
| 37 | 1.30 to 1.40 | 0.90 | 0.18 | 0.996 | At 97% |
| 38 | 1.34 to 1.42 | 0.90 | 0.17 | 0.996 | At 97% |
| 39 | 1.35 to 1.43 | 0.96 | 0.18 | 0.996 | At 97% |
| 40 | 1.38 to 1.44 | 0.96 | 0.20 | 0.996 | At 97% |
| 41 | 1.41 to 1.49 | 0.98 | 0.15 | 0.996 | At 97% |
| 42 | 1.42 to 1.50 | 1.04 | 0.15 | 0.996 | At 97% |
| 43 | 1.43 to 1.58 | 1.06 | 0.20 | 0.995 | At 98% |
| 44 | 1.45 to 1.59 | 0.98 | 0.23 | 0.995 | At 98% |
| 45 | 1.48 to 1.59 | 0.67 | 0.29 | 0.995 | At 96% |
| 46 | 1.56 to 1.61 | 0.51 | 0.11 | 0.995 | At 95% |
| 47 | 1.58 to 1.68 | 0.62 | 0.17 | 0.994 | At 96% |
| 48 | 1.61 to 1.72 | 0.61 | 0.16 | 0.994 | At 96% |
| 49 | 1.62 to 1.73 | 0.69 | 0.13 | 0.994 | At 96% |
| 50 | 1.67 to 1.76 | 0.68 | 0.15 | 0.994 | At 96% |
| 51 | 1.69 to 1.77 | 0.56 | 0.11 | 0.994 | At 96% |
| 52 | 1.72 to 1.79 | 0.64 | 0.18 | 0.993 | At 97% |
| 53 | 1.89 to 1.97 | 0.70 | 0.08 | 0.992 | At 100% |
| 54 | 1.94 to 1.99 | 0.67 | 0.07 | 0.992 | At 100% |
| 55 | 1.96 to 2.03 | 0.76 | 0.06 | 0.992 | At 100% |
| 56 | 1.96 to 2.05 | 0.77 | 0.07 | 0.992 | At 100% |
| 57 | 2.88 to 2.93 | 0.43 | 0.03 | 0.982 | At 98% |
| 58 | 2.90 to 2.94 | 0.40 | 0.02 | 0.982 | At 98% |
| 59 | 2.95 to 3.02 | 0.37 | 0.02 | 0.981 | At 99% |
| 60 | 2.96 to 3.02 | 0.35 | 0.02 | 0.981 | At 99% |
| 61 | 3.44 to 3.66 | 1.67 | 0.08 | 0.974 | Mg 93% |
| 62 | 3.55 to 3.69 | 1.77 | 0.16 | 0.973 | Mg 92% |
| 63 | 3.63 to 3.74 | 1.55 | 0.12 | 0.972 | Mg 93% |
| 64 | 3.70 to 3.79 | 1.48 | 0.11 | 0.971 | Mg 93% |
| 65 | 3.74 to 4.30 | 1.41 | 0.14 | 0.967 | Mg 94% |
| 66 | 3.79 to 4.57 | 1.26 | 0.20 | 0.964 | Mg 94% |
| 67 | 4.09 to 4.90 | 1.15 | 0.18 | 0.959 | Mg 94% |
| 68 | 4.33 to 5.15 | 0.91 | 0.17 | 0.954 | Mg 94% |
| 69 | 4.80 to 5.60 | 0.81 | 0.08 | 0.944 | Mg 95% |
| 70 | 5.13 to 5.66 | 0.74 | 0.06 | 0.940 | Mg 95% |
| 71 | 5.27 to 5.82 | 0.72 | 0.04 | 0.936 | Mg 74% |
| 72 | 5.46 to 5.90 | 0.69 | 0.04 | 0.934 | Mg 62% |
| 73 | 5.48 to 6.37 | 0.61 | 0.07 | 0.928 | Al 71% |
| 74 | 5.49 to 6.47 | 0.65 | 0.14 | 0.925 | Al 56% |
| 75 | 6.53 to 7.15 | 0.46 | 0.01 | 0.905 | Al 93% |
| 76 | 6.56 to 7.22 | 0.46 | 0.01 | 0.903 | Al 93% |
| 77 | 7.91 to 8.34 | 0.39 | 0.01 | 0.870 | Al 91% |
| 78 | 7.94 to 8.39 | 0.38 | 0.02 | 0.869 | Al 91% |
| 79 | 8.40 to 8.52 | 0.40 | 0.02 | 0.860 | Al 91% |
| 80 | 8.47 to 8.60 | 0.40 | 0.03 | 0.858 | Al 92% |
| 81 | 10.77 to 10.86 | 0.12 | 0.02 | 0.784 | Al 93% |
| 82 | 10.81 to 10.93 | 0.19 | 0.02 | 0.782 | Al 93% |
| 83 | 10.96 to 11.16 | 0.20 | 0.01 | 0.776 | Al 93% |
| 84 | 11.00 to 11.27 | 0.18 | 0.01 | 0.773 | Al 93% |

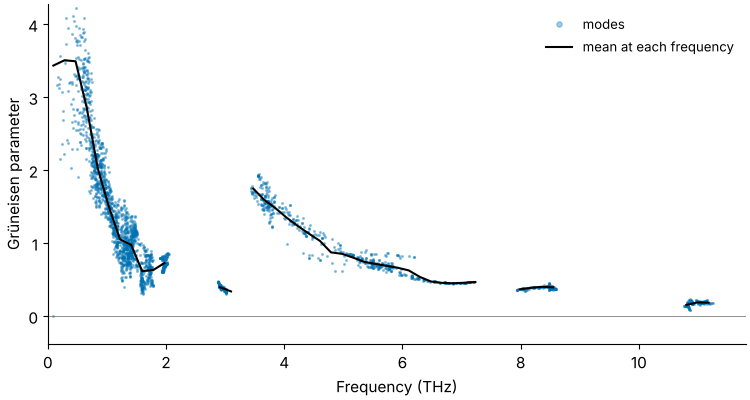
The volume Grüneisen parameters of 2,500 modes of S5 picked at random from the mesh, of which 16 lie outside the plot. A positive one softens as the crystal swells. Modes with a negative one hold 0.0% of the heat capacity at 300 K.

### Expansion to first order

Warming at a fixed cell builds up a thermal pressure, positive in compression, whose slope with temperature is Σ c·γᵢ/V over the modes, where c is a mode's heat capacity. Letting the cell yield turns that into α = S·Σ c·γ/V. At 300 K, Cv = 2.9084 k per atom and V = 42.551 Å³ per atom, so Cv/V = 0.9437 MPa/K.

| Direction | γ, weighted by heat capacity | Thermal pressure's slope (MPa/K) | α (10⁻⁶/K) |
| --- | --- | --- | --- |
| xx | 1.224 | 1.155 | 32.89 |
| yy | 1.280 | 1.208 | 46.35 |
| zz | 1.261 | 1.190 | 94.59 |
| yz | −0.001 | −0.001 | 4.43 |
| xz | −0.126 | −0.119 | −42.67 |
| xy | −0.003 | −0.003 | −0.05 |

The first three add up to a volume coefficient of 173.8×10⁻⁶/K, and the shears are engineering strains. The tensor's principal values are 26.2, 46.3, 101.3×10⁻⁶/K. Zero-point motion alone swells the static cell by 0.67% in volume. The heat capacity at constant pressure adds T·V·α·C·α, which is 0.1957 k per atom at 300 K.

| T (K) | γ = αBV/Cv | α along a (10⁻⁶/K) | along b | along c | α volume | Volume over the static one (%) | Cp (J/(K mol of atoms)) |
| --- | --- | --- | --- | --- | --- | --- | --- |
| 30 | 1.700 | 18.03 | 28.68 | 73.38 | 122.77 | 0.874 | 12.767 |
| 40 | 1.597 | 21.00 | 32.93 | 79.00 | 135.84 | 1.004 | 15.075 |
| 50 | 1.533 | 23.17 | 35.93 | 82.13 | 144.27 | 1.144 | 16.710 |
| 75 | 1.438 | 26.79 | 40.45 | 86.01 | 156.44 | 1.522 | 19.428 |
| 100 | 1.382 | 28.92 | 42.76 | 87.87 | 162.81 | 1.922 | 21.168 |
| 125 | 1.345 | 30.23 | 44.06 | 88.97 | 166.57 | 2.334 | 22.379 |
| 150 | 1.319 | 31.08 | 44.84 | 89.69 | 168.94 | 2.754 | 23.260 |
| 200 | 1.289 | 32.04 | 45.69 | 90.53 | 171.64 | 3.606 | 24.449 |
| 250 | 1.272 | 32.54 | 46.11 | 90.98 | 173.03 | 4.468 | 25.230 |
| 300 | 1.262 | 32.83 | 46.35 | 91.25 | 173.84 | 5.335 | 25.809 |

Under 30 K the mesh is too coarse for the few modes that count. By 350 K the strain from warming has passed 1.7% in the mean or 3% in one direction, and a theory of first order gives no value.

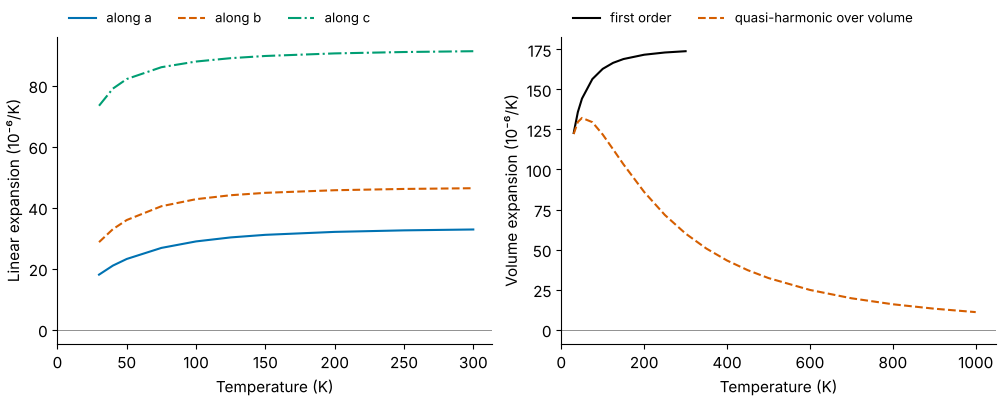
The coefficients of thermal expansion of S5, along the conventional cell's axes to first order (left) and of its volume (right). The first-order curves end before the strain from warming passes 1.7% in the mean or 3% in one direction. The quasi-harmonic curve ends where its least free energy leaves the volumes in the fit, or at 1,000 K.

### The quasi-harmonic approximation over volume

At each of these volumes the cell's shape and the atoms were relaxed in the static potential, and the phonons were calculated again. Energies are in meV per atom, the static one being measured from the static minimum.

| Change (%) | Volume (Å³/atom) | Static energy | Static pressure (GPa) | Lowest mode (THz) | Mean (THz) | Phonons' free energy at 0 K | 300 K | 600 K | 900 K | In the fit |
| --- | --- | --- | --- | --- | --- | --- | --- | --- | --- | --- |
| −3.5 | 41.062 | 1.30 | 0.300 | 0.10 | 2.878 | 17.85 | −88.29 | −286.05 | −523.96 | no |
| −2.0 | 41.700 | 0.40 | 0.157 | 0.10 | 2.842 | 17.63 | −89.77 | −288.98 | −528.35 | no |
| −1.0 | 42.126 | 0.10 | 0.074 | 0.10 | 2.821 | 17.50 | −90.73 | −290.86 | −531.17 | yes |
| 0.0 | 42.551 | 0.00 | 0.000 | 0.09 | 2.800 | 17.37 | −91.64 | −292.66 | −533.83 | yes |
| 1.0 | 42.977 | 0.09 | −0.063 | 0.08 | 2.781 | 17.25 | −92.63 | −294.62 | −536.77 | yes |
| 2.0 | 43.402 | 0.33 | −0.115 | 0.08 | 2.765 | 17.15 | −93.49 | −296.33 | −539.33 | yes |
| 3.5 | 44.041 | 0.91 | −0.176 | 0.07 | 2.747 | 17.04 | −94.51 | −298.32 | −542.30 | yes |
| 5.0 | 44.679 | 1.71 | −0.226 | 0.06 | 2.737 | 16.98 | −94.91 | −299.12 | −543.50 | yes |
| 7.0 | 45.530 | 3.10 | −0.298 | 0.07 | 2.725 | 16.90 | −95.22 | −299.73 | −544.41 | yes |
| 9.5 | 46.594 | 5.30 | −0.356 | 0.05 | 2.709 | 16.81 | −96.03 | −301.33 | −546.79 | no |

Modes that are imaginary or under 0.1 THz are left out of the sums, and take their entropy with them. So the fit uses the longest run of volumes round the static one in which a real lowest mode keeps a third of its frequency, the share that is left out changes by under 0.05%, the cell relaxed, and the results lie on smooth curves.

The static energy is fitted by a third-order Birch–Murnaghan curve, which gives the calculated pressures within 0.02 GPa, and the phonons' free energy by a parabola, which misses it at 300 K by at most 0.116 meV per atom. Their sum F is least at the equilibrium volume. There B = V·∂²F/∂V², α = (∂s/∂V)/B with s the entropy, and Cp = Cv + T·V·B·α².

| T (K) | Volume (Å³/atom) | B (GPa) | α volume (10⁻⁶/K) | The same to first order | Cp (J/(K mol of atoms)) |
| --- | --- | --- | --- | --- | --- |
| 0 | 42.8332 | 6.4 | 0.0 | 0.0 | 0.000 |
| 50 | 43.0357 | 6.7 | 132.2 | 144.3 | 16.737 |
| 75 | 43.1778 | 6.9 | 129.5 | 156.4 | 19.379 |
| 100 | 43.3140 | 7.1 | 121.8 | 162.8 | 21.016 |
| 125 | 43.4408 | 7.4 | 112.6 | 166.6 | 22.105 |
| 150 | 43.5582 | 7.7 | 103.2 | 168.9 | 22.850 |
| 200 | 43.7642 | 8.3 | 86.0 | 171.6 | 23.742 |
| 250 | 43.9369 | 9.1 | 71.6 | 173.0 | 24.212 |
| 300 | 44.0808 | 9.8 | 60.0 | 173.8 | 24.477 |
| 350 | 44.2025 | 10.6 | 50.7 | none | 24.634 |
| 400 | 44.3063 | 11.5 | 43.2 | none | 24.732 |
| 450 | 44.3948 | 12.3 | 37.1 | none | 24.795 |
| 500 | 44.4714 | 13.2 | 32.2 | none | 24.837 |
| 600 | 44.5973 | 15.0 | 24.8 | none | 24.886 |
| 700 | 44.6961 | 16.8 | 19.6 | none | 24.910 |
| 800 | 44.7752 | 18.6 | 15.9 | none | 24.923 |
| 900 | 44.8390 | 20.5 | 13.1 | none | 24.930 |
| 1000 | 44.8935 | 22.4 | 11.0 | none | 24.934 |

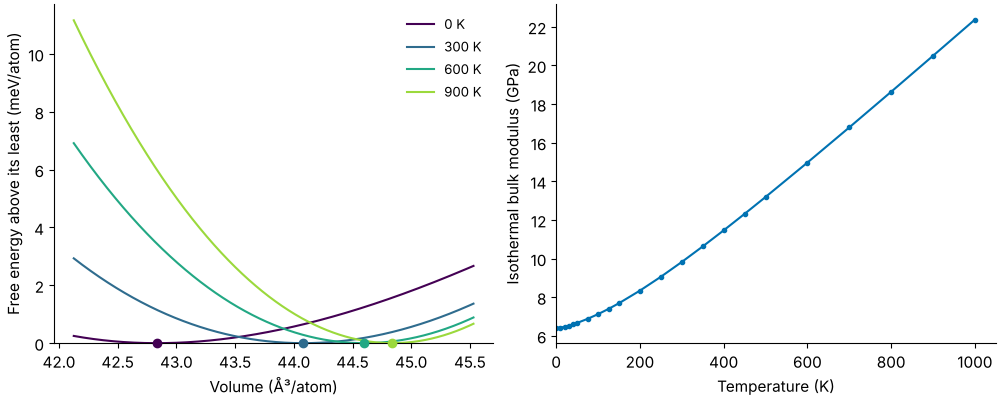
The fitted quasi-harmonic free energy of S5 against volume, each curve measured from its own lowest value, with a dot on each minimum that lies inside the range (left). The bulk modulus is the curvature at the minimum (right).

### Error bars

The first-order calculation was repeated with a supercell of 112 atoms, a mesh of 8×8×4 and strains of ±1.0%. Its lowest mode is 0.10 THz. At 300 K the two runs give the following.

| Run | α along a (10⁻⁶/K) | along b | along c | α volume | γ = αBV/Cv | Static B (GPa) | Cp (J/(K mol of atoms)) | Entropy (J/(K mol of atoms)) |
| --- | --- | --- | --- | --- | --- | --- | --- | --- |
| Main | 32.83 | 46.35 | 91.25 | 173.84 | 1.26 | 6.85 | 25.81 | 55.21 |
| Repeated | 33.42 | 46.99 | 87.08 | 170.66 | 1.24 | 6.84 | 25.76 | 55.26 |

The fit over volume was repeated without an outer volume.

| Fit | B (GPa) | α volume (10⁻⁶/K) |
| --- | --- | --- |
| All volumes | 9.83 | 59.97 |
| Without the smallest | 10.42 | 56.65 |
| Without the largest | 9.35 | 62.86 |

The potential was tested against r²SCAN+rVV10 in a cell of 28 atoms of S5, at rest and with every atom moved at random by about 0.06 Å along each axis, one way and then the opposite way. The part of the forces that changes sign is harmonic, and the part that keeps its sign is anharmonic.

| Part | DFT's rms force (eV/Å) | The potential's over DFT's, by least squares | Rms miss |
| --- | --- | --- | --- |
| Harmonic | 0.3945 | 0.93 | 9% |
| Anharmonic | 0.0792 | 1.02 | 12% |

Scaling each set of constants to match DFT gives a further row. The expansion goes as the cubic constants over the square of the harmonic ones, γ as their plain ratio, B as the harmonic ones, and the entropy as −1.5R times their logarithm.

| Value | Source | Arithmetic | Change |
| --- | --- | --- | --- |
| Volume expansion, first order (10⁻⁶/K) | supercell, mesh and strain | 170.66 − 173.84 | −3.18 |
| Volume expansion, first order (10⁻⁶/K) | the two theories | 59.97 − 173.84 | −113.87 |
| Volume expansion, first order (10⁻⁶/K) | the overall force ratio to DFT | 173.84 × (0.93²/1.02 − 1) | −26.43 |
| Volume expansion, quasi-harmonic over volume (10⁻⁶/K) | the two theories | 173.84 − 59.97 | 113.87 |
| Volume expansion, quasi-harmonic over volume (10⁻⁶/K) | the fit's range | 56.65 − 59.97 | −3.32 |
| Volume expansion, quasi-harmonic over volume (10⁻⁶/K) | the overall force ratio to DFT | 59.97 × (0.93²/1.02 − 1) | −9.12 |
| Grüneisen parameter, αBV/Cv | supercell, mesh and strain | 1.24 − 1.26 | −0.02 |
| Grüneisen parameter, αBV/Cv | the two theories | −113.87 × 0.0073, which is BV/Cv in 10⁶ K | −0.83 |
| Grüneisen parameter, αBV/Cv | the overall force ratio to DFT | 1.26 × (0.93/1.02 − 1) | −0.11 |
| Cp (J/(K mol of atoms)) | supercell, mesh and strain | 25.76 − 25.81 | −0.05 |
| Cp (J/(K mol of atoms)) | the expansion's bar | 2 × 116.94/173.84 × 1.63, which is Cp − Cv | 2.19 |
| Vibrational entropy (J/(K mol of atoms)) | supercell, mesh and strain | 55.26 − 55.21 | 0.05 |
| Vibrational entropy (J/(K mol of atoms)) | the overall force ratio to DFT | 1.5R × ln 0.93 | −0.91 |
| Static bulk modulus (GPa) | supercell, mesh and strain | 6.84 − 6.85 | −0.01 |
| Static bulk modulus (GPa) | the overall force ratio to DFT | 6.85 × (1/0.93 − 1) | 0.52 |
| Bulk modulus, quasi-harmonic over volume (GPa) | the fit's range | 10.42 − 9.83 | 0.59 |
| Bulk modulus, quasi-harmonic over volume (GPa) | the overall force ratio to DFT | 9.83 × (1/0.93 − 1) | 0.74 |

A value's bar is the root of the sum of the squares of its changes, and at least one in the last place that is printed.

## The polymorph's values

| At 300 K | Value | Error bar | The bar covers |
| --- | --- | --- | --- |
| Volume expansion, first order (10⁻⁶/K) | 173.8 | ±116.9 | supercell, mesh and strain; the two theories; the overall force ratio to DFT |
| Volume expansion, quasi-harmonic over volume (10⁻⁶/K) | 60.0 | ±114.3 | the two theories; the fit's range; the overall force ratio to DFT |
| Grüneisen parameter, αBV/Cv | 1.26 | ±0.84 | supercell, mesh and strain; the two theories; the overall force ratio to DFT |
| Cp (J/(K mol of atoms)) | 25.81 | ±2.19 | supercell, mesh and strain; the expansion's bar |
| Vibrational entropy (J/(K mol of atoms)) | 55.21 | ±0.91 | supercell, mesh and strain; the overall force ratio to DFT |
| Static bulk modulus (GPa) | 6.9 | ±0.5 | supercell, mesh and strain; the overall force ratio to DFT |
| Bulk modulus, quasi-harmonic over volume (GPa) | 9.8 | ±0.9 | the fit's range; the overall force ratio to DFT |
| Cp (J/(g K)) | 0.164 | ±0.014 | supercell, mesh and strain; the expansion's bar |
| Debye temperature of the hot limit, from the mean square frequency (K) | 244 | not calculated | nothing |

The linear expansion of S5 at 300 K, to first order and in 10⁻⁶/K, is:

| Run | Along a | Along b | Along c | Least principal value | Middle | Greatest |
| --- | --- | --- | --- | --- | --- | --- |
| Main | 32.8 | 46.4 | 91.2 | 26.2 | 46.3 | 101.3 |
| Repeated with other settings | 33.4 | 47.0 | 87.1 | 26.1 | 46.9 | 97.6 |

As a test, six supercells were drawn from the harmonic phonons' own distribution of displacements, with zero-point motion. This is the rms force that the harmonic constants miss in them, as a share of the whole, at the first of 100, 300 and 600 K where it passes 40%. A large share need not shift an element's mean frequency much.

| T (K) | All atoms of S5 | Mg | Al | At |
| --- | --- | --- | --- | --- |
| 300 | 37% | 50% | 29% | 37% |
| 600 | 51% | 63% | 44% | 51% |

No bar covers anharmonicity beyond the quasi-harmonic level or the functional's error. The test against DFT enters only as overall ratios of the forces in a fixed cell, and strains nothing, so the potential's error can be far over these bars, most of all in the bulk modulus. In S5 51% of the rms force at 600 K isn't harmonic, so its values at that temperature and above are rough. For Mg in S5 50% of the rms force isn't harmonic at 300 K, so that element's motion is rough from there. No separate long-range electric term is added to the phonons, so the splitting of longitudinal from transverse optical modes is missing at Γ and rough near it. Values above room temperature assume that the phase survives.


The quasi-harmonic bulk modulus rises on warming here, which is suspect. The scan over volume keeps the shape of least static
  energy at each volume, and not that of least free energy. In another structure, where that was tested by freeing all six
  strains, it had left the expansion above 300 K too low. So the quasi-harmonic values are rough, most of all when hot.